# Raman spectrum: TiBe2Se3O10, polymorph S1

The nominal charges in TiBe2Se3O10 are Ti +4, Be +2, Se +4 and O -2.

## The Raman tensors

A vibration scatters light if it changes the polarisability. The modes are from r²SCAN+rVV10. Third-order perturbation theory in r²SCAN, in our DFT code, gives how a shift of each atom changes the cell's polarisability. It bounds its own error by the change between its k-meshes and by a sum rule.

It returned these slopes of the polarisability in Å², for a shift of each atom along each axis, and 0.238 Å² as the bound on any one's error. They were then made to sum to zero over the atoms, and averaged over the symmetry.

| Atom | Shift | xx | yy | zz | yz | xz | xy |
| --- | --- | --- | --- | --- | --- | --- | --- |
| Be1 | x | -0.4368 | -0.7857 | -1.1708 | -0.1512 | -0.3475 | 0.2902 |
| Be1 | y | -1.2017 | 0.1932 | -0.6058 | -1.0010 | 0.7531 | 0.8068 |
| Be1 | z | 3.3809 | -0.0020 | 3.2371 | 0.6807 | 0.8447 | 0.2043 |
| Be2 | x | -1.2255 | -0.2722 | 0.6237 | -0.5073 | 0.1105 | 0.8714 |
| Be2 | y | 0.6742 | -0.4924 | -1.3689 | 0.9183 | -1.6059 | 0.1211 |
| Be2 | z | 0.5141 | -0.3986 | 1.7969 | 0.6295 | -0.7247 | -0.1196 |
| O1 | x | 6.3971 | 5.9316 | 1.8817 | 1.3356 | 1.3709 | 3.9298 |
| O1 | y | 4.9493 | 7.1964 | 1.6297 | 2.8573 | 0.0980 | 4.0208 |
| O1 | z | 2.6741 | 2.8812 | 4.7857 | 2.3008 | 0.8966 | 0.0448 |
| O2 | x | -3.2969 | -4.6855 | -0.9530 | -0.5498 | -1.5332 | 4.7735 |
| O2 | y | 3.3975 | 7.5456 | 1.1199 | 0.8265 | 0.6728 | -5.4803 |
| O2 | z | -1.1954 | -2.1762 | -3.4212 | 0.5769 | -1.4579 | 0.8688 |
| O3 | x | -1.4991 | -0.8203 | 0.0227 | 0.0870 | 0.9102 | -1.2076 |
| O3 | y | -1.4304 | -4.0605 | -1.6124 | 0.8178 | -0.2151 | 0.6123 |
| O3 | z | -0.2144 | 3.2203 | 4.3385 | -1.2843 | 0.6342 | -0.5777 |
| O4 | x | 10.4899 | 3.5236 | 1.3859 | -1.1078 | -1.2111 | 0.6180 |
| O4 | y | 2.1271 | 2.1133 | 0.1206 | -0.4493 | -0.6970 | 1.0418 |
| O4 | z | -1.5922 | 0.0107 | -2.0875 | 0.4992 | 0.9035 | -0.6832 |
| O5 | x | 4.0495 | 2.2678 | 2.6778 | 1.1618 | -1.5373 | -1.9274 |
| O5 | y | -0.0817 | 0.6099 | 1.0245 | -0.7299 | 0.1676 | 0.5628 |
| O5 | z | -3.5898 | -3.4349 | -6.2707 | -1.6847 | 1.3792 | 1.4666 |
| O6 | x | -2.4899 | 0.2378 | -3.9048 | 0.9637 | -4.2116 | 0.0766 |
| O6 | y | -2.4862 | -1.7297 | -1.8660 | 0.0271 | -0.6451 | -0.5861 |
| O6 | z | 1.9803 | 0.8850 | 1.3567 | 0.8873 | -4.4491 | 1.2671 |
| O7 | x | -1.6207 | -2.5649 | -3.4234 | -2.3685 | 1.9308 | 1.5225 |
| O7 | y | 2.3037 | 7.6419 | 7.2358 | 5.9287 | -1.8376 | -2.0631 |
| O7 | z | 1.1650 | 3.2238 | 6.4881 | 3.5871 | -0.8803 | -0.4911 |
| O8 | x | 7.6688 | 2.4226 | 4.4403 | -0.3217 | -0.7733 | 1.8497 |
| O8 | y | 8.4816 | 14.1762 | 7.2824 | -1.4885 | -0.5669 | 0.4235 |
| O8 | z | -3.6761 | -2.5508 | -6.4530 | 1.6357 | 1.0279 | -0.5530 |
| O9 | x | -2.2715 | -2.0406 | -0.2891 | 0.1645 | 1.4694 | 1.7568 |
| O9 | y | 4.5750 | 8.6703 | 2.8461 | 1.2167 | -1.3564 | -2.3483 |
| O9 | z | 2.4412 | 5.3992 | 1.8074 | 1.6505 | -1.8042 | -0.8354 |
| O10 | x | 1.6225 | -1.0455 | 0.4271 | -0.1007 | -4.6002 | 1.8759 |
| O10 | y | 2.6875 | 4.1614 | 3.8729 | -0.5039 | -1.3306 | 0.3885 |
| O10 | z | -2.9564 | 0.5910 | -1.6460 | 1.2061 | 5.4934 | -1.1000 |
| Ti1 | x | -7.4496 | -2.4732 | -2.9209 | 0.0966 | 2.1463 | -4.8634 |
| Ti1 | y | -7.1075 | -12.5669 | -4.0745 | 0.3049 | -1.4579 | -0.4921 |
| Ti1 | z | 0.4802 | 2.6831 | -0.8821 | -3.8027 | -0.0541 | 0.9961 |
| Se1 | x | -9.0175 | 0.5326 | -0.3390 | 2.4409 | -1.6138 | -1.2804 |
| Se1 | y | -6.0501 | -4.8903 | 0.9077 | -6.4651 | 3.7042 | 0.3677 |
| Se1 | z | -5.1988 | -11.5127 | -11.0485 | 1.4690 | 0.0495 | 3.1237 |
| Se2 | x | 3.8499 | 2.5295 | 6.4414 | 1.9622 | 6.3941 | -2.1283 |
| Se2 | y | -3.2300 | -8.5091 | -11.1661 | -0.9180 | 6.7583 | 2.1791 |
| Se2 | z | 4.0280 | -1.7604 | 2.8142 | -7.6359 | 0.0841 | 2.3053 |
| Se3 | x | -4.7702 | -2.7577 | -4.8997 | -3.1054 | 1.4957 | -6.1575 |
| Se3 | y | -7.6082 | -20.0594 | -5.3460 | -1.3416 | -2.4413 | 0.4455 |
| Se3 | z | 1.7595 | 2.9416 | 5.1844 | -0.7152 | -1.9428 | -5.9168 |

Summing over the atoms with a mode's eigenvector, over the roots of the masses, gives its Raman tensor, in Å²/√amu. A degenerate mode has one for each partner.

| cm⁻¹ | Symmetry | xx | yy | zz | yz | xz | xy |
| --- | --- | --- | --- | --- | --- | --- | --- |
| 86.4 | A | -0.064 | -0.098 | 0.177 | 0.056 | 0.082 | -0.123 |
| 111.8 | A | 0.075 | -0.058 | 0.195 | 0.355 | -0.131 | 0.091 |
| 133.8 | A | -0.111 | -0.319 | 0.085 | -0.162 | -0.245 | 0.124 |
| 139.1 | A | -0.131 | 0.145 | 0.489 | -0.305 | 0.034 | -0.167 |
| 151.6 | A | -0.223 | 0.022 | -0.504 | 0.144 | 0.103 | 0.057 |
| 154.1 | A | 0.145 | 0.120 | 0.235 | -0.065 | -0.068 | 0.171 |
| 178.7 | A | 0.127 | 0.493 | 0.519 | -0.483 | -0.111 | -0.018 |
| 204.7 | A | 0.203 | 0.229 | 0.474 | 0.033 | -0.081 | -0.779 |
| 213.6 | A | 0.258 | -0.410 | -0.220 | 0.196 | 0.024 | 0.062 |
| 230.9 | A | -0.531 | 0.430 | 0.193 | 0.024 | 0.112 | -0.245 |
| 250.5 | A | -0.294 | -0.400 | -0.127 | -0.048 | -0.041 | 0.284 |
| 256.5 | A | 0.330 | -0.527 | 0.188 | -0.274 | 0.171 | 0.104 |
| 266.5 | A | -0.223 | -0.144 | 0.123 | -0.375 | -0.127 | 0.153 |
| 267.5 | A | 0.438 | 1.136 | -0.144 | -0.216 | 0.458 | -0.130 |
| 294.2 | A | 0.376 | -0.869 | 0.004 | -0.079 | 0.140 | 0.570 |
| 315.3 | A | -0.162 | 0.079 | -0.289 | 0.361 | 0.029 | 0.215 |
| 327.5 | A | 0.128 | 0.224 | -0.032 | -0.193 | 0.061 | 0.625 |
| 341.9 | A | 0.320 | -0.204 | 0.470 | 0.010 | -0.369 | 0.035 |
| 355.7 | A | 0.143 | -0.901 | -0.112 | -0.069 | 0.035 | 0.047 |
| 373.6 | A | -0.099 | -0.447 | 0.277 | -0.085 | 0.061 | 0.038 |
| 395.7 | A | -0.387 | -0.793 | -0.109 | 0.033 | 0.344 | -0.263 |
| 423.3 | A | 0.265 | -0.028 | -1.171 | 0.269 | -0.408 | -0.102 |
| 432.8 | A | -0.495 | -0.695 | -0.563 | -0.200 | 0.393 | -0.301 |
| 451.0 | A | 0.063 | 1.025 | -0.559 | 0.212 | -0.165 | -0.223 |
| 459.6 | A | -1.347 | -1.092 | -1.104 | -0.510 | 0.488 | -0.046 |
| 471.8 | A | -0.625 | -1.260 | -0.213 | -0.039 | -0.213 | 0.164 |
| 486.8 | A | -0.354 | -0.583 | -0.496 | -0.118 | -0.285 | -0.498 |
| 529.8 | A | -0.341 | -1.227 | -0.298 | -0.094 | -1.242 | 0.746 |
| 539.8 | A | -0.423 | 0.405 | 0.338 | 0.562 | 0.050 | -0.800 |
| 592.2 | A | 0.503 | -0.357 | -1.466 | 0.118 | -0.141 | -0.168 |
| 605.0 | A | 0.527 | -0.071 | -0.071 | -0.070 | -0.476 | 0.184 |
| 651.4 | A | 0.832 | 1.065 | 0.665 | -0.032 | -1.935 | 0.686 |
| 665.8 | A | 0.137 | -1.027 | -0.058 | -0.110 | -0.889 | -0.298 |
| 693.6 | A | 0.491 | -0.500 | 0.617 | -0.120 | 0.253 | 1.102 |
| 698.1 | A | 0.112 | 0.928 | 0.679 | 0.771 | -0.396 | 0.019 |
| 732.5 | A | -0.701 | -1.109 | -0.785 | 1.024 | -0.521 | 1.194 |
| 740.1 | A | 0.875 | -0.548 | 0.687 | 0.183 | -0.149 | 0.039 |
| 763.5 | A | -0.854 | -0.983 | -1.331 | 0.307 | 0.109 | 0.586 |
| 779.7 | A | -0.029 | 0.941 | -0.179 | 0.079 | 0.168 | 0.119 |
| 795.0 | A | -0.542 | 1.641 | 1.128 | 1.288 | -0.638 | -1.250 |
| 812.5 | A | 0.239 | 1.228 | -0.013 | -0.855 | 0.403 | 0.824 |
| 842.4 | A | 4.424 | 4.811 | 3.437 | 1.225 | 0.073 | 0.212 |
| 898.2 | A | -1.794 | -1.352 | 0.387 | 0.431 | 0.627 | 0.238 |
| 926.4 | A | -0.023 | 0.771 | 1.357 | 0.431 | -0.271 | -0.510 |
| 947.0 | A | -2.361 | -2.316 | -2.180 | 0.318 | 0.739 | 0.076 |

## The lines of a powder

A powder sees only a tensor's mean a and its anisotropy γ, summed in squares over any partners. The activity, here for each primitive cell, is 45a² + 7γ², and the depolarisation ratio is 3γ²/(45a² + 4γ²), which is 0.75 unless the mode keeps the whole symmetry. For the strongest line, at 842 cm⁻¹ (A), a² = 17.8416 and γ² = 6.1548 Å⁴/amu, so 45a² + 7γ² = 845.96. A line's area is the activity times (ν₀ − ν)⁴ (n + 1)/ν, where ν₀ is the laser's 18,797 cm⁻¹ and n is the mode's occupation, here 0.018 at 300 K. These modes include polar ones. Light that is sent straight back makes a wave along its own path, whose field mixes those modes and moves some of their scattering to other frequencies. So the waves were found for 300 directions, and each one's scattering was shared among the modes that it is made of, with a weight of 1/(1 + (Δ/15 cm⁻¹)⁴) for its distance Δ from each. That usually lowers a polar line's activity, and mixing can raise it. The depolarisation ratios are those of the plain tensors. For this line the activity that is seen becomes 284.18. As the share of the light that is sent straight back, this line's is 98.5 × 10⁻⁹ per cm and steradian.

| cm⁻¹ | Symmetry | a² | γ² | Activity (Å⁴/amu) | Activity seen | Depolarisation | Area (strongest = 100) | Kinetic energy and motion |
| --- | --- | --- | --- | --- | --- | --- | --- | --- |
| 86.4 | A | 0 | 0.142 | 0.998 | 0.982 | 0.75 | 11.5 | Se 58%, O 35% |
| 111.8 | A | 0.0050 | 0.503 | 3.75 | 3.81 | 0.67 | 28.0 | Se 52%, O 40% |
| 133.8 | A | 0.0132 | 0.428 | 3.59 | 3.68 | 0.56 | 19.7 | Se 54%, O 30% |
| 139.1 | A | 0.0281 | 0.656 | 5.85 | 5.57 | 0.51 | 27.9 | O 62%, Se 35% |
| 151.6 | A | 0.0552 | 0.312 | 4.67 | 4.36 | 0.25 | 18.9 | Se 53%, O 43% |
| 154.1 | A | 0.0277 | 0.125 | 2.12 | 2.16 | 0.21 | 9.1 | Se 59%, O 35% |
| 178.7 | A | 0.144 | 0.880 | 12.6 | 13.0 | 0.26 | 42.7 | Se 65%, O 32% |
| 204.7 | A | 0.0913 | 1.91 | 17.5 | 17.4 | 0.49 | 45.4 | O 74%, Ti 19% |
| 213.6 | A | 0.0154 | 0.485 | 4.08 | 4.30 | 0.55 | 10.5 | O 43%, Ti 27%, Se 27% |
| 230.9 | A | 0.0009 | 0.971 | 6.84 | 6.95 | 0.74 | 15.0 | O 77%, Se 18% |
| 250.5 | A | 0.0750 | 0.310 | 5.55 | 5.76 | 0.20 | 10.9 | O 73% |
| 256.5 | A | 0 | 0.978 | 6.85 | 6.38 | 0.75 | 11.6 | O 74% |
| 266.5 | A | 0.0067 | 0.639 | 4.77 | 9.09 | 0.67 | 15.6 | O 73%, Se 16% |
| 267.5 | A | 0.227 | 2.05 | 24.6 | 20.4 | 0.33 | 34.9 | O 61%, Se 24% |
| 294.2 | A | 0.0266 | 2.28 | 17.1 | 16.5 | 0.66 | 24.3 | O 88% |
| 315.3 | A | 0.0153 | 0.636 | 5.14 | 5.53 | 0.59 | 7.4 | O 75% |
| 327.5 | A | 0.0114 | 1.35 | 9.94 | 9.70 | 0.68 | 12.2 | O 81%, Se 16% |
| 341.9 | A | 0.0383 | 0.789 | 7.24 | 8.34 | 0.49 | 9.8 | O 70%, Ti 19% |
| 355.7 | A | 0.0840 | 0.913 | 10.2 | 9.47 | 0.37 | 10.5 | O 69%, Se 18% |
| 373.6 | A | 0.0080 | 0.431 | 3.38 | 3.67 | 0.62 | 3.8 | O 85% |
| 395.7 | A | 0.185 | 0.921 | 14.8 | 15.9 | 0.23 | 15.1 | O 76% |
| 423.3 | A | 0.0968 | 2.47 | 21.7 | 20.9 | 0.52 | 18.2 | O 90% |
| 432.8 | A | 0.341 | 0.886 | 21.6 | 19.8 | 0.14 | 16.7 | O 65%, Be 15% |
| 451.0 | A | 0.0312 | 2.27 | 17.3 | 26.8 | 0.65 | 21.3 | O 75% |
| 459.6 | A | 1.40 | 1.56 | 73.7 | 46.7 | 0.07 | 36.2 | O 69%, Ti 22% |
| 471.8 | A | 0.489 | 1.06 | 29.4 | 30.4 | 0.12 | 22.8 | O 82% |
| 486.8 | A | 0.228 | 1.07 | 17.8 | 18.1 | 0.22 | 13.0 | O 67% |
| 529.8 | A | 0.387 | 7.15 | 67.5 | 47.1 | 0.47 | 30.1 | O 77% |
| 539.8 | A | 0.0114 | 3.51 | 25.1 | 31.1 | 0.72 | 19.4 | O 68%, Be 27% |
| 592.2 | A | 0.193 | 3.11 | 30.5 | 28.3 | 0.44 | 15.6 | O 61%, Be 23%; stretches Se–O |
| 605.0 | A | 0.0165 | 1.15 | 8.82 | 12.1 | 0.65 | 6.5 | O 54%, Be 42%; stretches Be–O |
| 651.4 | A | 0.729 | 12.8 | 122 | 74.1 | 0.46 | 36.2 | O 80%, Se 16%; stretches Se–O |
| 665.8 | A | 0.0999 | 3.84 | 31.4 | 45.3 | 0.58 | 21.5 | O 70%, Be 19%; stretches Se–O |
| 693.6 | A | 0.0411 | 5.00 | 36.9 | 35.5 | 0.69 | 16.0 | O 52%, Be 41%; stretches Be–O |
| 698.1 | A | 0.328 | 2.78 | 34.2 | 26.4 | 0.32 | 11.8 | O 49%, Be 46%; stretches Be–O |
| 732.5 | A | 0.749 | 8.38 | 92.3 | 75.3 | 0.37 | 31.6 | O 63%, Be 29%; stretches Se–O and Be–O |
| 740.1 | A | 0.114 | 1.97 | 18.9 | 16.1 | 0.45 | 6.7 | O 54%, Be 38%; stretches Be–O and Se–O |
| 763.5 | A | 1.12 | 1.53 | 60.9 | 30.4 | 0.08 | 12.1 | O 50%, Be 44%; stretches Be–O |
| 779.7 | A | 0.0597 | 1.25 | 11.5 | 33.0 | 0.49 | 12.8 | Be 48%, O 42% |
| 795.0 | A | 0.551 | 14.8 | 128 | 82.2 | 0.53 | 31.1 | O 68%, Be 23%; stretches Se–O and Be–O |
| 812.5 | A | 0.235 | 6.01 | 52.6 | 106 | 0.52 | 38.9 | O 60%, Be 26% |
| 842.4 | A | 17.8 | 6.15 | 846 | 284 | 0.02 | 100.0 | O 85%; stretches Se–O |
| 898.2 | A | 0.846 | 5.89 | 79.3 | 70.7 | 0.29 | 22.9 | O 72%, Be 22%; stretches Se–O and Be–O |
| 926.4 | A | 0.492 | 3.00 | 43.1 | 47.4 | 0.26 | 14.8 | O 67%, Be 28%; stretches Be–O and Se–O |
| 947.0 | A | 5.22 | 1.99 | 249 | 119 | 0.02 | 36.1 | O 81% |

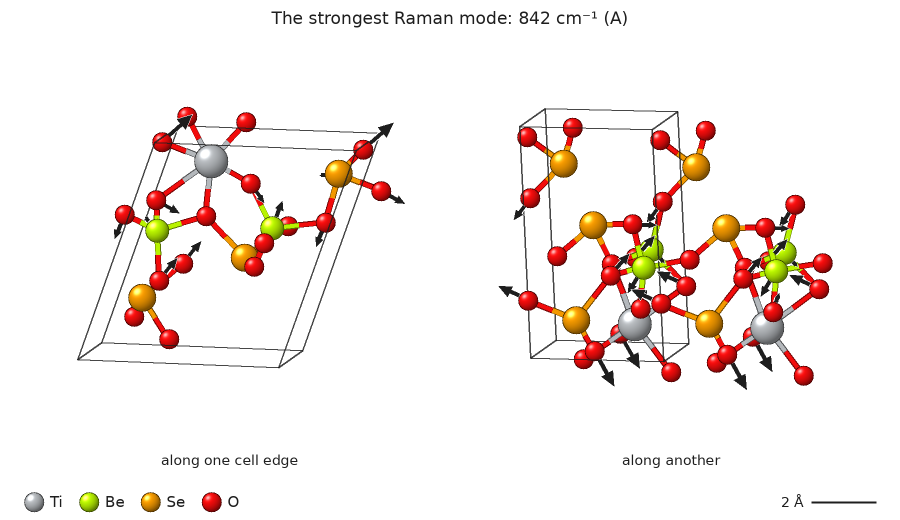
The strongest Raman mode of polymorph S1 of TiBe2Se3O10, at 842 cm⁻¹ (A). Its kinetic energy and motion: O 85%; stretches Se–O. The arrows give the atoms' displacements, much enlarged and seen along two edges of the cell. Those under 15% of the largest are left out.

With each line a Lorentzian of 6 cm⁻¹, an assumed width, the spectrum's peaks are as follows, in % of the tallest.

| cm⁻¹ | Height |
| --- | --- |
| 86 | 12.2 |
| 112 | 29.1 |
| 134 | 28.4 |
| 139 | 34.8 |
| 152 | 27.4 |
| 179 | 43.9 |
| 205 | 47.4 |
| 213 | 16.5 |
| 231 | 16.9 |
| 251 | 15.9 |
| 256 | 18.2 |
| 267 | 51.0 |
| 294 | 25.5 |
| 315 | 9.1 |
| 328 | 13.7 |
| 342 | 11.3 |
| 356 | 11.7 |
| 374 | 4.9 |
| 396 | 15.9 |
| 424 | 20.5 |
| 433 | 19.7 |
| 451 | 26.6 |
| 460 | 40.3 |
| 472 | 26.1 |
| 487 | 14.8 |
| 530 | 31.9 |
| 540 | 22.1 |
| 592 | 16.3 |
| 605 | 7.7 |
| 652 | 37.2 |
| 666 | 23.4 |
| 694 | 20.5 |
| 732 | 33.1 |
| 764 | 13.6 |
| 780 | 15.1 |
| 795 | 33.2 |
| 812 | 40.9 |
| 842 | 100.0 |
| 898 | 23.5 |
| 926 | 15.9 |
| 947 | 36.5 |

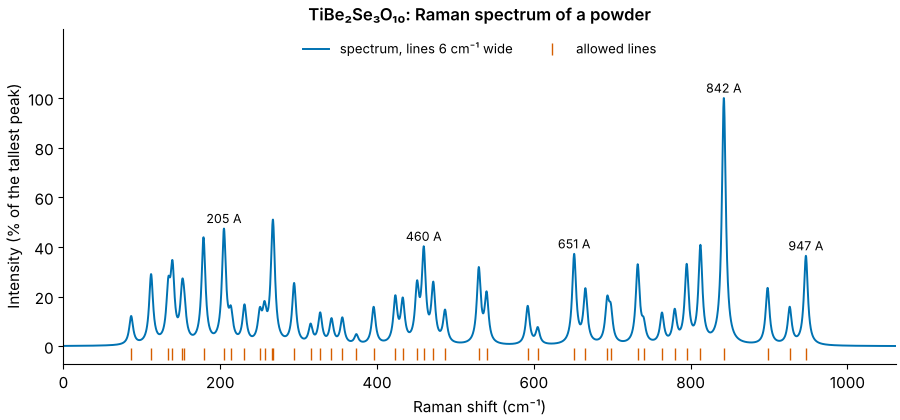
The Stokes Raman spectrum of a powder of polymorph S1 of TiBe2Se3O10, for a laser at 532 nm and 300 K, with resonance left out, with an assumed width of 6 cm⁻¹. The ticks mark every real line that symmetry allows.

## Error bars

The program's bound of 0.238 Å² is 1% of the largest slope, 20.1 Å². An area goes as a slope's square, so the strongest lines' areas are within about 3%, and weak lines' less well.

The error bars are numerical, and rounded up. They leave out the functional's own error, which is usually the larger, and all effects of temperature.

```
Our DFT code, r²SCAN, the Raman tensors by third-order perturbation theory: 16 atoms (P1 at rest), 4×3×3 k-points, 500 eV, 116 s on one NVIDIA H100 GPU
```

## Limits

The polarisability is the static one. Widths are assumed, and overtones and longitudinal lines are left out.
